# The orderings of K3AgSe2O6 on framework F1

The nominal charges in K3AgSe2O6 are K +1, Ag +1, Se +4 and O -2. This lists ways in which its elements can be arranged on one framework, each relaxed, atoms and cell together. These energies come from a learned interatomic potential, not from DFT, and are for static structures at zero pressure.

Framework F1 was taken from state S1. In its cell of 48 atoms, K and Ag share sites, which gives 1820 arrangements. With the shared sites taken as alike it has space group P-1, and 4 symmetry operations map the cell on itself. Symmetry leaves 476 distinct ones, and all were relaxed. In 16 the atoms left the framework as they relaxed.

The mean cell, in Å and degrees: a 9.134, b 8.992, c 11.930, α 71.7, β 71.3, γ 99.4
Its other atoms, in fractional coordinates:
Se 0.005 0.672 0.089
Se 0.497 0.828 0.911
Se 0.502 0.162 0.580
Se 0.000 0.339 0.421
Se 0.503 0.170 0.088
Se 0.995 0.328 0.910
Se 0.003 0.662 0.580
Se 0.497 0.839 0.420
O 0.484 0.251 0.948
O 0.547 0.305 0.635
O 0.308 0.067 0.672
O 0.012 0.243 0.050
O 0.901 0.170 0.891
O 0.001 0.229 0.560
O 0.499 0.271 0.441
O 0.682 0.874 0.803
O 0.194 0.434 0.332
O 0.817 0.620 0.195
O 0.960 0.198 0.363
O 0.595 0.332 0.104
O 0.989 0.758 0.949
O 0.047 0.806 0.635
O 0.809 0.565 0.673
O 0.516 0.747 0.049
O 0.399 0.668 0.897
O 0.498 0.729 0.559
O 0.997 0.770 0.441
O 0.182 0.380 0.804
O 0.692 0.933 0.330
O 0.316 0.118 0.196
O 0.456 0.698 0.363
O 0.098 0.831 0.109
The shared sites:
1 0.252 0.401 0.096
2 0.506 0.499 0.243
3 0.994 0.004 0.757
4 0.248 0.097 0.907
5 0.723 0.586 0.432
6 0.773 0.917 0.567
7 0.764 0.259 0.244
8 0.738 0.246 0.754
9 0.755 0.903 0.092
10 0.007 0.998 0.243
11 0.493 0.502 0.757
12 0.749 0.598 0.905
13 0.229 0.085 0.432
14 0.268 0.413 0.570
15 0.263 0.756 0.246
16 0.237 0.743 0.755

Each line gives the elements on the shared sites in that order, the space group before relaxing if it isn't P1, the number of arrangements that symmetry makes the same as this one, the relaxed volume in Å³/atom, and the energy in meV per atom above the lowest state of K3AgSe2O6 that the search found. These are the 100 lowest of the 476, in no order.

K K K K K Ag K Ag K K K K K Ag K Ag, ×2, 17.75, +7.3
K K K Ag K Ag K K Ag K K K K K K Ag, ×4, 17.68, +10.5
K K K Ag K K K Ag K K K K K K Ag Ag, ×4, 17.52, +7.6
K K K Ag K K K K Ag Ag K K K K Ag K, ×4, 17.60, +10.6, left the framework
K K K Ag K K K K K K K K K Ag Ag Ag, ×4, 17.32, +10.4
K K K Ag K Ag K Ag K K K K Ag K K K, ×4, 17.62, +10.7
K K Ag K Ag Ag K K K K K K K K K Ag, ×4, 17.48, +11.4
K K K Ag Ag K Ag K K K K K K K Ag K, ×4, 17.59, +11.0
K K Ag Ag K K K K Ag K K Ag K K K K, ×4, 17.68, +12.0
K K K Ag Ag K K K Ag K K Ag K K K K, ×4, 17.63, +11.5
K K K K Ag K Ag K K K K K Ag K K Ag, ×4, 17.34, +11.8
K K K K K Ag K Ag K K K K K K Ag Ag, ×4, 17.51, +9.4
K K K Ag K K K Ag K K K K K Ag K Ag, ×4, 17.36, +8.6
Ag K K Ag K K K K Ag K K Ag K K K K, P-1, ×1, 17.59, +10.5
K K K Ag K K K Ag K K K Ag K K K Ag, ×2, 17.50, +6.1
K K K Ag K K Ag K K K K K Ag Ag K K, ×4, 17.75, +7.9
K K K Ag Ag K K K Ag K K K K Ag K K, P-1, ×2, 17.65, +11.3
K K K K Ag Ag K K K Ag K K K K K Ag, ×4, 17.64, +11.5, left the framework
K K K Ag Ag K K K K K K K Ag K K Ag, ×4, 17.55, +11.5
K K K Ag K K Ag K Ag K K K K K K Ag, P-1, ×2, 17.47, +6.6
K K K Ag K K K K K K K Ag K K Ag Ag, ×4, 17.54, +10.7
K K K K K Ag K K K K K Ag K K Ag Ag, ×4, 17.30, +11.9
K K K Ag Ag K K K Ag K K K K K Ag K, ×4, 17.46, +11.3
K K K Ag K K Ag K K K K K Ag K Ag K, ×4, 17.66, +12.0
K K K Ag K K K K K K K Ag K Ag K Ag, ×4, 17.38, +11.5
K K K K K K Ag Ag K K K K K K Ag Ag, P-1, ×1, 17.84, 0.0
K K Ag Ag K K K K Ag K K K K K Ag K, ×4, 17.57, +12.0, left the framework
K K K K Ag Ag K K K K K K Ag K K Ag, ×4, 17.57, +10.7
K K K Ag K K Ag K K Ag K K K Ag K K, ×4, 17.63, +11.2
Ag K Ag Ag K K K K K K K K K K K Ag, ×4, 17.71, +11.1
K K K K Ag K K Ag K K K K K K Ag Ag, ×4, 17.54, +10.5
K K K Ag K K Ag K K Ag K K K K K Ag, ×4, 17.39, +11.1
K K K K Ag Ag K K K K K K Ag Ag K K, P-1, ×1, 17.50, +9.5
Ag K K Ag K K Ag K K K K K K K K Ag, ×4, 17.27, +12.0
Ag K Ag Ag K K K K K K K K K Ag K K, ×4, 17.82, +10.8, left the framework
Ag K Ag Ag K K K K K K K K K K Ag K, ×4, 17.69, +10.9, left the framework
K K Ag Ag K K K K Ag K K K K K K Ag, ×4, 17.60, +11.3
K K Ag K K Ag K K K K K K Ag K Ag K, ×4, 17.54, +11.3
K K K Ag Ag K K K Ag K K K K K K Ag, ×4, 17.66, +11.3
K K K Ag K K Ag K K K K K Ag K K Ag, ×4, 17.38, +11.6
K K K K Ag Ag Ag K K K K K K K K Ag, ×4, 17.36, +9.6
K K K Ag K K Ag K Ag K K Ag K K K K, ×4, 17.50, +10.4
K K Ag K K K K Ag K K K Ag K K K Ag, ×4, 17.30, +11.3
K K K Ag K K K K Ag Ag K K K K K Ag, ×4, 17.70, +9.2
K K K K K K K Ag K K K K Ag K Ag Ag, ×4, 17.52, +11.4
Ag K K Ag K K K K K K K K Ag Ag K K, P-1, ×2, 17.63, +11.9
K K K K Ag K K K K K K Ag K K Ag Ag, ×4, 17.49, +11.5
K K K Ag K K K Ag K K K K K Ag Ag K, ×4, 17.34, +10.7
K K Ag Ag K K Ag K K K K K K K K Ag, ×4, 17.45, +12.1
K K K Ag K K K K Ag K K K Ag K K Ag, ×4, 17.59, +10.9
K K K Ag Ag K Ag K K K K K K K K Ag, ×4, 17.46, +10.9
K K K K K K K Ag K Ag K K K K Ag Ag, ×4, 17.48, +11.5
K K Ag Ag K K K Ag K K K K K K K Ag, ×4, 17.35, +10.8
K K K K K K Ag K K Ag K K K K Ag Ag, ×4, 17.37, +12.1
K K Ag Ag K K K K Ag Ag K K K K K K, P-1, ×2, 18.02, +11.4, left the framework
K K K Ag Ag K K K K K K K K K Ag Ag, ×4, 17.45, +10.5
K K Ag Ag K K K K K K K K K K Ag Ag, ×4, 17.56, +10.4
K K K Ag K K K K K K K Ag Ag K K Ag, ×4, 17.50, +11.4
K K K K Ag Ag K K K K K K K Ag K Ag, ×4, 17.52, +10.3
K K K Ag Ag K K K K K K K K Ag K Ag, ×4, 17.38, +11.7
K K Ag Ag K K K K K K K K K Ag K Ag, ×4, 17.59, +10.6
K K K K Ag Ag K K K K K K K K Ag Ag, P-1, ×2, 17.47, +11.8
K K K K Ag Ag K Ag K K K K K K K Ag, ×4, 17.48, +10.2
Ag K K Ag K K K K K K K Ag K K K Ag, ×4, 17.46, +10.1
K K K Ag K K Ag Ag K K K K K K Ag K, ×4, 17.60, +11.1
K K K K Ag K Ag K K K K K K Ag K Ag, ×2, 17.45, +8.1
Ag K K Ag K K K K K K K K K Ag K Ag, ×4, 17.41, +10.9
K K Ag Ag K K K K K K K Ag K K K Ag, ×4, 17.54, +10.7
K K K Ag K K K K K K K K Ag K Ag Ag, ×4, 17.39, +10.5
K K K Ag Ag K K K K K K Ag K K K Ag, ×4, 17.50, +11.0
K K K Ag K K K K K Ag K K K Ag K Ag, ×4, 17.70, +10.6, left the framework
Ag K K Ag K K K Ag K K K K K K K Ag, ×4, 17.42, +11.4
K K K Ag K K K K K K K K Ag Ag K Ag, ×4, 17.43, +10.9
K K Ag K K Ag K K K K K Ag K K K Ag, ×4, 17.39, +12.1
K K K Ag K K K K K Ag K K K K Ag Ag, ×4, 17.60, +6.2
K K K Ag K K K Ag K Ag K K K K K Ag, ×4, 17.38, +11.4
K K K Ag K K K Ag Ag K K K K K Ag K, P-1, ×2, 17.26, +10.7
K K Ag K K K Ag K K K K K K K Ag Ag, ×4, 17.56, +11.1
Ag K K Ag K K K K K K K K K K Ag Ag, P-1, ×2, 17.62, +8.3
K K K Ag K K K K K K Ag K K Ag K Ag, ×4, 17.32, +11.6
K K K Ag K K K K Ag K K K K Ag K Ag, ×4, 17.54, +9.5
K K Ag Ag K K K Ag K K K Ag K K K K, ×4, 17.46, +11.6
K K K Ag K Ag K K K K K K K Ag K Ag, ×4, 17.45, +10.8
K K K Ag K Ag K K K K K K K K Ag Ag, ×4, 17.62, +11.9
K K K Ag K K K Ag K K K K Ag Ag K K, ×4, 17.64, +10.1
K K K Ag K K K Ag Ag K K K K K K Ag, ×4, 17.41, +9.1
K K K Ag K K Ag K K K K Ag K K K Ag, ×4, 17.55, +9.7
K K K K K K K Ag K K K K K Ag Ag Ag, ×4, 17.49, +11.0
K K K Ag K K K K Ag K K K K K Ag Ag, ×4, 17.33, +9.5
K K K Ag K Ag K Ag K K K K K K K Ag, ×4, 17.51, +10.1
K K K Ag K K K K K K K Ag Ag K Ag K, ×4, 17.77, +11.5
K K Ag K K K K Ag K K K K Ag K K Ag, ×4, 17.44, +12.0
K K K Ag Ag K K Ag K K K K K K Ag K, ×4, 17.37, +12.1
K K Ag K Ag K K K K K K Ag K K K Ag, ×4, 17.49, +12.0
K K K K Ag K K K K K K K Ag K Ag Ag, ×4, 17.46, +11.3
K K K Ag K K Ag Ag K K K K K K K Ag, ×4, 17.66, +6.3
K K K Ag K Ag K K K K K Ag K K K Ag, ×4, 17.55, +10.7
K K K Ag K K K K Ag K K Ag K K K Ag, ×4, 17.50, +10.2
K K Ag Ag K K K K K K K K K Ag Ag K, ×4, 17.73, +11.5, left the framework
K K K Ag K K Ag K K K K K K K Ag Ag, ×4, 17.52, +7.2

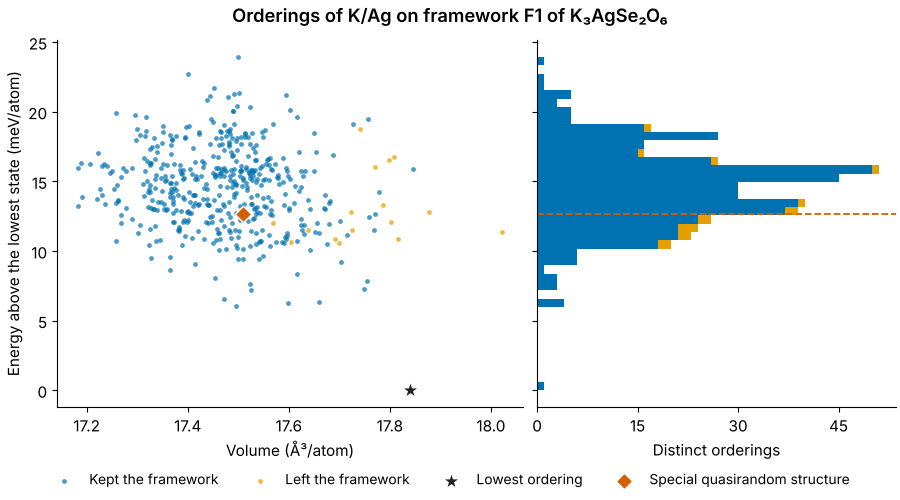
The 476 distinct orderings of K/Ag in the 48-atom cell of framework F1 lie from 0.0 to +23.9 meV/atom once relaxed. The special quasirandom structure lies at +12.7. The mean over all arrangements is +14.5. In 16 the atoms left the framework.
